# Isotope shifts of the vibrations: LiGaPdI4, polymorph S1

The nominal charges in LiGaPdI4 are Li +1, Ga +1, Pd +2 and I -1.

The modes are from r²SCAN+rVV10, in our DFT code.

Changing an isotope changes the masses and leaves the force constants alone, so the shifts show which atoms each line belongs to. The dynamical matrix was built again from the force constants that were calculated for the vibrations at Γ, with each of the elements below in turn given another mass, and modes were paired by the overlap of their eigenvectors. A star marks a pair whose squared overlap is under 0.7, where the new mass mixes neighbouring modes and the shift means little. The masses are physical constants.

| Element | Usual mass (amu) | Substituted mass (amu) |
| --- | --- | --- |
| Li | 6.940 | 6.015 |
| Ga | 69.723 | 70.925 |

| cm⁻¹ | Symmetry | Li's share (%), and shift with ⁶Li (cm⁻¹) | Ga's share (%), and shift with ⁷¹Ga (cm⁻¹) |
| --- | --- | --- | --- |
| 28.4 | A2 | 0, 0.01 | 37, -0.09 |
| 29.9 | B2 | 0, 0.01 | 27, -0.07 |
| 35.8 | E | 0, 0.01 | 20, -0.06 |
| 38.7 | A2 | 1, 0.03 | 13, -0.04 |
| 39.9 | B1 | 2, 0.05 | 2, -0.01 |
| 41.0 | A1 | 1, 0.01 | 2, -0.01 |
| 45.2 | E | 0, 0.00 | 5, -0.02 |
| 48.3 | A2 | 1, 0.02 | 10, -0.04 |
| 49.6 | B2 | 0, 0.01 | 7, -0.03 |
| 52.8 | E | 1, 0.03 | 3, -0.01 |
| 55.0 | B1 | 1, 0.02 | 1, 0.00 |
| 55.8 | E | 1, 0.03 | 4, -0.02 |
| 57.4 | B1 | 0, 0.00 | 4, -0.02 |
| 58.1 | A1 | 1, 0.02 | 3, -0.02 |
| 58.1 | A2 | 1, 0.03 | 1, -0.01 |
| 59.9 | E | 1, 0.02 | 4, -0.02 |
| 63.2 | B2 | 1, 0.04 | 13, -0.07 |
| 65.8 | E | 2, 0.07 | 7, -0.04 |
| 67.1 | A2 | 0, 0.02 | 18, -0.11 |
| 68.6 | E | 1, 0.03 | 19, -0.11 |
| 69.0 | B2 | 2, 0.10 | 5, -0.03 |
| 70.8 | B1 | 0, 0.01 | 9, -0.05 |
| 73.9 | A1 | 1, 0.06 | 12, -0.07 |
| 76.5 | A2 | 1, 0.05 | 1, -0.01 |
| 77.5 | E | 0, 0.01 | 4, -0.03 |
| 81.3 | E | 1, 0.05 | 4, -0.03 |
| 83.1 | B1 | 0, 0.00 | 1, 0.00 |
| 83.6 | A1 | 1, 0.06 | 0, 0.00 |
| 84.9 | B2 | 0, 0.00 | 6, -0.04 |
| 84.9 | E | 1, 0.06 | 12, -0.09 |
| 85.1 | B1 | 1, 0.04 | 11, -0.08 |
| 89.4 | B2 | 1, 0.07 | 13, -0.10 |
| 96.2 | A1 | 0, 0.00 | 3, -0.03 |
| 102.0 | E | 0, 0.03 | 15, -0.13 |
| 114.5 | E | 0, 0.02 | 3, -0.03 |
| 117.5 | B2 | 0, 0.02 | 27, -0.27 |
| 129.7 | A1 | 0, 0.00 | 0, 0.00 |
| 135.0 | B1 | 0, 0.01 | 4, -0.05 |
| 137.6 | E | 1, 0.09 | 2, -0.02 |
| 138.3 | A1 | 0, 0.02 | 0, 0.00 |
| 142.2 | A2 | 3, 0.26 | 35, -0.43 |
| 156.3 | B2 | 25, 1.62 | 27, -0.36 |
| 159.6 | A2 | 40, 3.90 | 31, -0.43 |
| 161.0 | E | 7, 0.51 | 38, -0.53 |
| 164.3 | B2 | 34, 3.92 | 30, -0.43 |
| 170.4 | E | 15, 0.83 | 6, -0.10 |
| 170.5 | A2 | 5, 0.44 | 7, -0.10 |
| 171.3 | B1 | 0, 0.00 | 1, -0.01 |
| 174.2 | E | 21, 2.45 | 37, -0.54 |
| 176.7 | B2 | 62, 9.19 | 23, -0.34 |
| 180.7 | E | 72, 10.00 | 14, -0.21 |
| 187.9 | A2 | 79, 11.46 | 12, -0.19 |
| 212.3 | E | 43, 6.06 | 39, -0.71 |
| 213.1 | A1 | 54, 6.75 | 34, -0.63 |
| 213.9 | B1 | 45, 5.12 | 32, -0.60 |
| 219.2 | E | 74, 12.72 | 20, -0.37 |
| 230.2 | A2 | 68, 12.24 | 24, -0.47 |
| 235.5 | B2 | 73, 13.27 | 22, -0.44 |
| 241.6 | B1 | 51, 11.25 | 35, -0.70 |
| 248.9 | A1 | 42, 9.64 | 46, -0.96 |
| 253.6 | E | 59, 12.36 | 33, -0.71 |

For a small change of mass, or a mode that the element dominates, and unless the mode mixes with a near one of its own symmetry, a shift is close to ω[√(1 − s(1 − m/m′)) − 1], where m and m′ are the two masses and s is the element's share of the kinetic energy. That is exact for a diatomic molecule, and for any mode to first order in the change of mass. For the mode at 235 cm⁻¹ (B2) with ⁶Li that is 235.5 × [√(1 − 0.728 × -0.1538) − 1] = 12.84 cm⁻¹, against 13.27 from the whole matrix. The shifts are harmonic, and leave out the change of volume and the disorder of a mixture of isotopes.

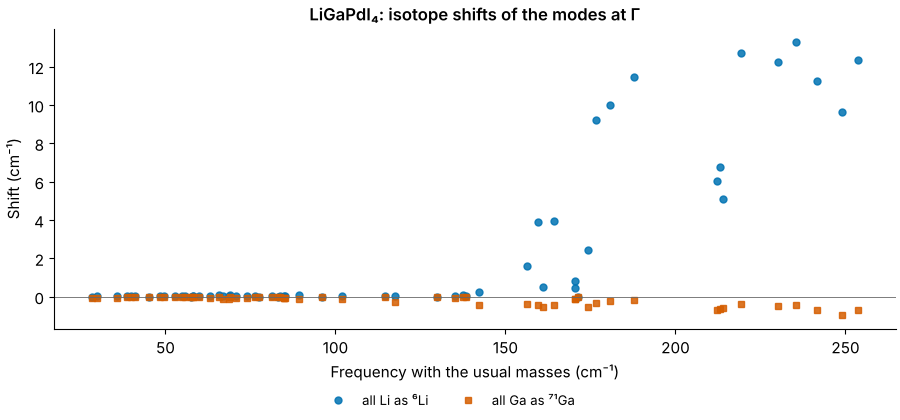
How far each real mode at Γ of polymorph S1 of LiGaPdI4 moves when all atoms of one element are given another isotope's mass.
